# X-ray absorption at the K edges: Hf8GaMo4, polymorph F3

Hf8GaMo4 is treated as an alloy, with no charges.

At a K edge an X-ray lifts a 1s electron into the empty states that have p character at the same atom. The edge's place follows the atom's charge, and its shape the neighbours' arrangement, so it is a fingerprint of the site that needs no long-range order. An electron-loss spectrum at small angles has the same shape.

The hole pulls those states down, so it is put in. For each absorbing site a supercell is converged in r²SCAN at a cutoff of 450 eV, with the atoms held and one electron taken from that atom's 1s shell. With that density held, many more bands are found on a mesh at least as fine, and VASP sums the dipole transitions into the imaginary permittivity ε₂. It prints that multiplied by the factor CH_AMPLIFICATION, and the cross-section is σ = ωε₂V/c, with V the supercell's volume.

A transition's energy is the cost of making the hole, plus the empty level's own energy, which in a metal is counted from the Fermi level. That holds a constant of the absorber's PAW file, so only differences between crystals have meaning. The absorbing atom can have a fuller PAW file than the others, with its hole or without, so one supercell's energy and count of electrons can differ from one absorbing element to the next. The holes are made on sites that are picked to differ in the ground state's core levels and in neighbours, and each stands for the sites that are most like it in both. Quadrupole transitions, spin–orbit coupling, vibrations, multiplets and the hole's lifetime are left out.

Ordering of polymorph F3: F3-1, P1, 52 atoms, standing for orderings with 100% of the polymorph's weight at 300 K. Taken as metals: Hf8GaMo4, HfMo2, Hf, Hf2Ga. Within 0.1 Å F3-1 has the symmetry C2, so small splittings between sites which that makes alike may be left over from the relaxation.

For reference, HfMo2, Hf and Hf2Ga are relaxed in the same way and put through the same calculation. They made up the lowest mixture of competing phases at 0 K in the learned potential of the structure search. DFT may favour another mixture, so a sample that split could hold other phases, with other spectra.

## Hf8GaMo4, polymorph F3, ordering F3-1

Within 0.02 Å its space group is P1, and its cell of 52 atoms has these vectors in Å, which fix x, y and z: a₁ = (9.1713, -0.0037, -0.0022); a₂ = (-0.0132, 10.5424, 0.0102); a₃ = (-0.0056, -2.4365, 10.3452). Each atom's number in VASP's tables for this cell (a supercell has its own), its site and its fractional coordinates are:

```
  1 Ga1   0.11396 0.49925 0.49963
  2 Ga2   0.61397 0.49956 0.74943
  3 Ga1   0.11400 0.49927 0.99966
  4 Ga2   0.61403 0.49946 0.24941
  5 Mo1   0.08591 0.99897 0.12372
  6 Mo2   0.33798 0.99953 0.49958
  7 Mo3   0.08588 0.99958 0.37521
  8 Mo4   0.12902 0.49974 0.24977
  9 Mo5   0.58586 0.99919 0.37387
 10 Mo6   0.83801 0.99939 0.74961
 11 Mo7   0.58587 0.99983 0.62535
 12 Mo8   0.62907 0.50097 0.49986
 13 Mo1   0.08588 0.99900 0.62373
 14 Mo2   0.33801 0.99953 0.99959
 15 Mo3   0.08590 0.99958 0.87522
 16 Mo4   0.12909 0.49962 0.74984
 17 Mo5   0.58592 0.99936 0.87388
 18 Mo6   0.83800 0.99937 0.24961
 19 Mo7   0.58585 0.99992 0.12537
 20 Mo8   0.62913 0.50135 0.99987
 21 Hf1   0.00297 0.26136 0.31130
 22 Hf2   0.17208 0.25650 0.55898
 23 Hf3   0.00194 0.73688 0.18723
 24 Hf4   0.33324 0.85459 0.21651
 25 Hf5   0.37092 0.42085 0.36088
 26 Hf6   0.33399 0.14416 0.28264
 27 Hf7   0.17113 0.74274 0.44031
 28 Hf8   0.37114 0.57776 0.63784
 29 Hf9   0.50320 0.26169 0.56148
 30 Hf10  0.67205 0.25695 0.80936
 31 Hf11  0.50168 0.73717 0.43741
 32 Hf12  0.83317 0.85424 0.46655
 33 Hf13  0.87016 0.42044 0.61016
 34 Hf14  0.83400 0.14375 0.53260
 35 Hf15  0.67120 0.74315 0.69055
 36 Hf16  0.87195 0.57744 0.88712
 37 Hf1   0.00292 0.26136 0.81131
 38 Hf2   0.17212 0.25645 0.05903
 39 Hf3   0.00197 0.73689 0.68725
 40 Hf4   0.33330 0.85475 0.71652
 41 Hf5   0.37100 0.42091 0.86094
 42 Hf6   0.33394 0.14421 0.78264
 43 Hf7   0.17114 0.74268 0.94022
 44 Hf8   0.37120 0.57766 0.13786
 45 Hf9   0.50312 0.26184 0.06141
 46 Hf10  0.67208 0.25682 0.30924
 47 Hf11  0.50181 0.73743 0.93737
 48 Hf12  0.83313 0.85432 0.96656
 49 Hf13  0.87023 0.42056 0.11014
 50 Hf14  0.83414 0.14381 0.03268
 51 Hf15  0.67118 0.74317 0.19065
 52 Hf16  0.87188 0.57734 0.38717
```

| Site | Atoms in the cell | Neighbours (within 1.2 times either atom's nearest, as they are or scaled by covalent radii, with no atom but hydrogen between; a cation among anions lists only those) |
| --- | --- | --- |
| Ga1 | 2 | 2 Mo at 2.66 Å; 8 Hf at 2.74–3.01 Å |
| Ga2 | 2 | 2 Mo at 2.66 Å; 8 Hf at 2.74–3.01 Å |
| Mo1 | 2 | 4 Mo at 2.64–2.67 Å; 8 Hf at 3.02–3.11 Å |
| Mo2 | 2 | 4 Mo at 2.64–2.66 Å; 8 Hf at 3.04–3.09 Å |
| Mo3 | 2 | 4 Mo at 2.64–2.67 Å; 8 Hf at 3.02–3.12 Å |
| Mo4 | 2 | 2 Ga at 2.66 Å; 8 Hf at 2.73–2.97 Å |
| Mo5 | 2 | 4 Mo at 2.64–2.67 Å; 8 Hf at 3.02–3.11 Å |
| Mo6 | 2 | 4 Mo at 2.64–2.66 Å; 8 Hf at 3.04–3.09 Å |
| Mo7 | 2 | 4 Mo at 2.64–2.67 Å; 8 Hf at 3.02–3.12 Å |
| Mo8 | 2 | 2 Ga at 2.66 Å; 8 Hf at 2.73–2.98 Å |
| Hf1 | 2 | 4 Mo at 2.97–3.11 Å; 1 Ga at 3.00 Å; 9 Hf at 3.04–3.46 Å |
| Hf2 | 2 | 1 Ga at 2.82 Å; 4 Mo at 2.91–3.06 Å; 8 Hf at 3.04–3.52 Å |
| Hf3 | 2 | 4 Mo at 2.97–3.12 Å; 1 Ga at 3.01 Å; 9 Hf at 3.03–3.46 Å |
| Hf4 | 2 | 8 Hf at 2.87–3.33 Å; 6 Mo at 3.02–3.05 Å |
| Hf5 | 2 | 2 Mo at 2.73–2.81 Å; 2 Ga at 2.74–2.80 Å; 8 Hf at 2.86–3.52 Å |
| Hf6 | 2 | 8 Hf at 2.86–3.32 Å; 6 Mo at 3.02–3.05 Å |
| Hf7 | 2 | 1 Ga at 2.83 Å; 4 Mo at 2.91–3.05 Å; 8 Hf at 3.03–3.53 Å |
| Hf8 | 2 | 2 Mo at 2.73–2.81 Å; 2 Ga at 2.74–2.80 Å; 8 Hf at 2.87–3.53 Å |
| Hf9 | 2 | 4 Mo at 2.98–3.11 Å; 1 Ga at 3.00 Å; 9 Hf at 3.04–3.47 Å |
| Hf10 | 2 | 1 Ga at 2.82 Å; 4 Mo at 2.92–3.06 Å; 8 Hf at 3.03–3.52 Å |
| Hf11 | 2 | 4 Mo at 2.96–3.12 Å; 1 Ga at 3.01 Å; 9 Hf at 3.03–3.46 Å |
| Hf12 | 2 | 8 Hf at 2.87–3.33 Å; 6 Mo at 3.02–3.05 Å |
| Hf13 | 2 | 2 Mo at 2.73–2.82 Å; 2 Ga at 2.74–2.80 Å; 8 Hf at 2.86–3.52 Å |
| Hf14 | 2 | 8 Hf at 2.86–3.32 Å; 6 Mo at 3.02–3.05 Å |
| Hf15 | 2 | 1 Ga at 2.83 Å; 4 Mo at 2.90–3.05 Å; 8 Hf at 3.03–3.53 Å |
| Hf16 | 2 | 2 Mo at 2.73–2.80 Å; 2 Ga at 2.74–2.80 Å; 8 Hf at 2.87–3.53 Å |

Its holes are made in a supercell of 52 atoms, in which a hole's images lie at least 9.2 Å away. It has no gap, so the electron stays in the cell, at the Fermi level.

A hole in Ga2's 1s shell, on a 4×3×3 mesh. The settings with the hole are below, and then the last cycles without it and with it.

```
ENCUT = 450
LREAL = Auto
NBANDS = 291
ISMEAR = 0
SIGMA = 0.1
NELECT = 535.0
METAGGA = R2SCAN
ICORELEVEL = 2
CLNT = 1
CLN = 1
CLL = 0
CLZ = 1

       N       E                     dE             d eps       ncg     rms          rms(c)
DAV:  11    -0.191501464369E+04    0.58554E-04   -0.81936E-04 12210   0.844E-02    0.956E-02
DAV:  12    -0.191501462550E+04    0.18193E-04   -0.25092E-04 10130   0.511E-02
   1 F= -.19150146E+04 E0= -.19149134E+04  d E =-.202537E+00
the core state eigenenergies are
   1-  1s -10284.1457  2s  -1272.7929  2p  -1110.5851  3s   -145.6898  3p    -95.6261

       N       E                     dE             d eps       ncg     rms          rms(c)
DAV:  11    -0.204869168269E+04   -0.56336E-04   -0.40465E-04 11830   0.461E-02    0.918E-02
DAV:  12    -0.204869172146E+04   -0.38764E-04   -0.15139E-04  7200   0.356E-02
   1 F= -.20486917E+04 E0= -.20485935E+04  d E =-.196357E+00
```

The transitions use 840 bands on a 4×4×4 mesh, and are amplified 4e+06 times. These are VASP's rows round the strongest, with the energy in eV on its own scale and ε₂ along xx, yy and zz, cut of the off-diagonal columns, which aren't used:

```
  10245.820129040396      0.296550072113      0.559563146104      0.450743808674
  10245.844557684868      0.335744179639      0.493224261359      0.522523736411
  10245.868986329342      0.375146340134      0.499265545034      0.545655953706
  10245.893414973816      0.447494992479      0.559706180700      0.484614952562
  10245.917843618288      0.579006035848      0.701266052761      0.416829889255
  10245.942272262762      0.712259876905      0.817420134257      0.393575932175
  10245.966700907235      0.766776794181      0.776468793987      0.386604379631
  10245.991129551709      0.732900465280      0.631152299515      0.367866230171
  10246.015558196183      0.648564174714      0.511962085063      0.358693155660
  10246.039986840655      0.584439508552      0.471416070370      0.391557714970
  10246.064415485129      0.574221216706      0.501941850059      0.455470941377
  10246.088844129601      0.567524767427      0.552530962345      0.518749350382
  10246.113272774075      0.547619794669      0.586022992121      0.571095389624
```

In the strongest row the mean of xx, yy and zz is 0.643, so before any further broadening σ = 10246.0 eV × (0.643/4e+06) × 1000 Å³/(ħc = 1973.3 eV Å) = 0.0835 Mb, as 1 Å² is 100 Mb. The table's scale differs from the bands' by a constant, and on theirs that row is at 17.14 eV.

With the PAW file's arbitrary constant, the hole changes the energy by (-2048.594) − (-1914.913) = -133.680 eV, and the lowest empty level is at 6.316 eV, with the Fermi level at 6.316. So on the scale with that constant, which isn't the photon's energy, the transitions begin at -133.680 eV. This site stands for Ga1, Ga2.

A hole in Mo2's 1s shell, on a 4×3×3 mesh. The settings with the hole are below, and then the last cycles without it and with it.

```
ENCUT = 450
LREAL = Auto
NBANDS = 287
ISMEAR = 0
SIGMA = 0.1
NELECT = 527.0
METAGGA = R2SCAN
ICORELEVEL = 2
CLNT = 2
CLN = 1
CLL = 0
CLZ = 1

       N       E                     dE             d eps       ncg     rms          rms(c)
DAV:  13    -0.191572517023E+04    0.11397E-03   -0.14483E-03 14570   0.124E-01    0.122E-01
DAV:  14    -0.191572518524E+04   -0.15008E-04   -0.38257E-04 11900   0.486E-02
   1 F= -.19157252E+04 E0= -.19156238E+04  d E =-.202752E+00
the core state eigenenergies are
   5-  1s -19905.8550  2s  -2823.8530  2p  -2528.8824  3s   -482.0963  3p   -384.1444
       3d   -224.5445

       N       E                     dE             d eps       ncg     rms          rms(c)
DAV:  12    -0.174379216386E+04    0.55820E-04   -0.89153E-04 13890   0.845E-02    0.816E-02
DAV:  13    -0.174379217835E+04   -0.14491E-04   -0.30633E-04 12600   0.357E-02
   1 F= -.17437922E+04 E0= -.17436961E+04  d E =-.192189E+00
```

The transitions use 840 bands on a 4×4×4 mesh, and are amplified 2e+07 times. These are VASP's rows round the strongest, with the energy in eV on its own scale and ε₂ along xx, yy and zz, cut of the off-diagonal columns, which aren't used:

```
  19837.359845683193      0.210879030892      0.535906346653      0.350241302553
  19837.384944724759      0.230030507283      0.522560779375      0.367776233085
  19837.410043766329      0.251776517139      0.547136736548      0.370998354787
  19837.435142807899      0.249362509431      0.647555270004      0.369119712904
  19837.460241849469      0.230235276316      0.810985748138      0.376089561482
  19837.485340891035      0.228805747734      0.993298460863      0.394721531000
  19837.510439932605      0.249509508245      1.123516678804      0.409532612743
  19837.535538974174      0.260321553736      1.106701383694      0.388711088309
  19837.560638015744      0.236111040008      0.962460490634      0.340709469024
  19837.585737057314      0.197930891417      0.823200502350      0.322058523360
  19837.610836098880      0.191092450063      0.763623096164      0.361104552359
  19837.635935140450      0.220092969687      0.749213956925      0.424475973733
  19837.661034182020      0.239638933394      0.708390494112      0.455811860630
```

In the strongest row the mean of xx, yy and zz is 0.594, so before any further broadening σ = 19837.5 eV × (0.594/2e+07) × 1000 Å³/(ħc = 1973.3 eV Å) = 0.0299 Mb, as 1 Å² is 100 Mb. The table's scale differs from the bands' by a constant, and on theirs that row is at 20.28 eV.

With the PAW file's arbitrary constant, the hole changes the energy by (-1743.696) − (-1915.624) = 171.928 eV, and the lowest empty level is at 6.230 eV, with the Fermi level at 6.231. So on the scale with that constant, which isn't the photon's energy, the transitions begin at 171.926 eV. This site stands for Mo1, Mo2, Mo3, Mo5, Mo6, Mo7.

A hole in Mo8's 1s shell, on a 4×3×3 mesh. The settings with the hole are below, and then the last cycles without it and with it.

```
ENCUT = 450
LREAL = Auto
NBANDS = 287
ISMEAR = 0
SIGMA = 0.1
NELECT = 527.0
METAGGA = R2SCAN
ICORELEVEL = 2
CLNT = 2
CLN = 1
CLL = 0
CLZ = 1

       N       E                     dE             d eps       ncg     rms          rms(c)
DAV:  11    -0.191572699311E+04    0.79078E-04   -0.77769E-04 12180   0.846E-02    0.813E-02
DAV:  12    -0.191572697952E+04    0.13584E-04   -0.21974E-04 10090   0.464E-02
   1 F= -.19157270E+04 E0= -.19156256E+04  d E =-.202787E+00
the core state eigenenergies are
   5-  1s -19905.8422  2s  -2823.7823  2p  -2528.8144  3s   -482.0422  3p   -384.0898
       3d   -224.4851

       N       E                     dE             d eps       ncg     rms          rms(c)
DAV:  12    -0.174392985550E+04   -0.12281E-03   -0.64242E-04 11310   0.542E-02    0.122E-01
DAV:  13    -0.174392986122E+04   -0.57184E-05   -0.16507E-04  9380   0.366E-02
   1 F= -.17439299E+04 E0= -.17438269E+04  d E =-.206008E+00
```

The transitions use 840 bands on a 4×4×4 mesh, and are amplified 2e+07 times. These are VASP's rows round the strongest, with the energy in eV on its own scale and ε₂ along xx, yy and zz, cut of the off-diagonal columns, which aren't used:

```
  19824.090239731559      0.449839593328      0.174397526683      0.170251528380
  19824.115336970804      0.417360310518      0.145242106478      0.142892838258
  19824.140434210047      0.462961366580      0.140402336605      0.105884391859
  19824.165531449293      0.618813477156      0.174052310702      0.083426402773
  19824.190628688535      0.867201274852      0.245323323211      0.085266322307
  19824.215725927781      1.100688289013      0.330127771673      0.106204438313
  19824.240823167023      1.176572169057      0.394480569454      0.128325607459
  19824.265920406269      1.065540125819      0.435356204033      0.134761940564
  19824.291017645512      0.869309604887      0.480713121618      0.128973238516
  19824.316114884758      0.707615131275      0.532316738366      0.131274546159
  19824.341212124000      0.629484296314      0.558423040030      0.156832136366
  19824.366309363246      0.630543330675      0.553104536335      0.199722166293
  19824.391406602488      0.694388258760      0.528995584775      0.234590899358
```

In the strongest row the mean of xx, yy and zz is 0.566, so before any further broadening σ = 19824.2 eV × (0.566/2e+07) × 1000 Å³/(ħc = 1973.3 eV Å) = 0.0285 Mb, as 1 Å² is 100 Mb. The table's scale differs from the bands' by a constant, and on theirs that row is at 7.01 eV.

With the PAW file's arbitrary constant, the hole changes the energy by (-1743.827) − (-1915.626) = 171.799 eV, and the lowest empty level is at 6.225 eV, with the Fermi level at 6.224. So on the scale with that constant, which isn't the photon's energy, the transitions begin at 171.799 eV. This site stands for Mo4, Mo8.

## HfMo2, a competing phase

Within 0.02 Å its space group is Fd-3m, and its cell of 6 atoms has these vectors in Å, which fix x, y and z: a₁ = (0.0000, 3.7631, 3.7631); a₂ = (3.7631, 0.0000, 3.7631); a₃ = (3.7631, 3.7631, 0.0000). Each atom's number in VASP's tables for this cell (a supercell has its own), its site and its fractional coordinates are:

```
  1 Mo1   0.62500 0.62500 0.62500
  2 Mo1   0.12500 0.62500 0.62500
  3 Mo1   0.62500 0.12500 0.62500
  4 Mo1   0.62500 0.62500 0.12500
  5 Hf1   0.00000 0.00000 0.00000
  6 Hf1   0.25000 0.25000 0.25000
```

| Site | Atoms in the cell | Neighbours (within 1.2 times either atom's nearest, as they are or scaled by covalent radii, with no atom but hydrogen between; a cation among anions lists only those) |
| --- | --- | --- |
| Mo1 | 4 | 6 Mo at 2.66 Å; 6 Hf at 3.12 Å |
| Hf1 | 2 | 12 Mo at 3.12 Å; 4 Hf at 3.26 Å |

Its holes are made in a supercell of 36 atoms, in which a hole's images lie at least 9.2 Å away. It has no gap, so the electron stays in the cell, at the Fermi level.

A hole in Mo1's 1s shell, on a 4×4×4 mesh. The settings with the hole are below, and then the last cycles without it and with it.

```
ENCUT = 450
LREAL = Auto
NBANDS = 222
ISMEAR = 0
SIGMA = 0.1
NELECT = 411.0
METAGGA = R2SCAN
ICORELEVEL = 2
CLNT = 1
CLN = 1
CLL = 0
CLZ = 1

       N       E                     dE             d eps       ncg     rms          rms(c)
DAV:  10    -0.117462288469E+04    0.15212E-03   -0.16630E-03 14550   0.147E-01    0.720E-02
DAV:  11    -0.117462289208E+04   -0.73893E-05   -0.22677E-04 11880   0.453E-02
   1 F= -.11746229E+04 E0= -.11745706E+04  d E =-.104508E+00
the core state eigenenergies are
   1-  1s -19903.6121  2s  -2821.6425  2p  -2526.6690  3s   -479.9039  3p   -381.9524
       3d   -222.3530

       N       E                     dE             d eps       ncg     rms          rms(c)
DAV:  14    -0.100244820975E+04    0.42558E-04   -0.16016E-04 11010   0.444E-02    0.103E-01
DAV:  15    -0.100244820131E+04    0.84488E-05   -0.14789E-04  9760   0.364E-02
   1 F= -.10024482E+04 E0= -.10024004E+04  d E =-.955238E-01
```

The transitions use 600 bands on a 5×5×5 mesh, and are amplified 2e+07 times. These are VASP's rows round the strongest, with the energy in eV on its own scale and ε₂ along xx, yy and zz, cut of the off-diagonal columns, which aren't used:

```
  19839.828827016165      0.738978770187      0.583578235807      0.738978770187
  19839.853949139160      0.773720784557      0.593817897596      0.773720784557
  19839.879071262152      0.822980041754      0.676086405832      0.822980041754
  19839.904193385148      0.926111260513      0.841734455745      0.926111260513
  19839.929315508140      1.095846764262      1.083010375860      1.095846764262
  19839.954437631131      1.230689027773      1.267233867057      1.230689027773
  19839.979559754127      1.246824962575      1.291636786065      1.246824962575
  19840.004681877119      1.165679385911      1.186772125926      1.165679385911
  19840.029804000114      1.040486957820      1.020723651857      1.040486957820
  19840.054926123106      0.932668556793      0.853246116602      0.932668556793
  19840.080048246102      0.868372008178      0.723082916224      0.868372008178
  19840.105170369094      0.808773811891      0.664704003223      0.808773811891
  19840.130292492089      0.732560221274      0.704346328679      0.732560221274
```

In the strongest row the mean of xx, yy and zz is 1.26, so before any further broadening σ = 19840.0 eV × (1.26/2e+07) × 639 Å³/(ħc = 1973.3 eV Å) = 0.0406 Mb, as 1 Å² is 100 Mb. The table's scale differs from the bands' by a constant, and on theirs that row is at 22.75 eV.

With the PAW file's arbitrary constant, the hole changes the energy by (-1002.400) − (-1174.571) = 172.170 eV, and the lowest empty level is at 8.717 eV, with the Fermi level at 8.705. So on the scale with that constant, which isn't the photon's energy, the transitions begin at 172.181 eV. This site stands for Mo1.

## Hf, a competing phase

Within 0.02 Å its space group is P63/mmc, and its cell of 2 atoms has these vectors in Å, which fix x, y and z: a₁ = (3.1831, 0.0000, 0.0000); a₂ = (-1.5915, 2.7566, 0.0000); a₃ = (0.0000, 0.0000, 5.0246). Each atom's number in VASP's tables for this cell (a supercell has its own), its site and its fractional coordinates are:

```
  1 Hf1   0.33333 0.66667 0.25000
  2 Hf1   0.66667 0.33333 0.75000
```

| Site | Atoms in the cell | Neighbours (within 1.2 times either atom's nearest, as they are or scaled by covalent radii, with no atom but hydrogen between; a cation among anions lists only those) |
| --- | --- | --- |
| Hf1 | 2 | 12 Hf at 3.11–3.18 Å |

Its holes are made in a supercell of 32 atoms, in which a hole's images lie at least 9.8 Å away. It has no gap, so the electron stays in the cell, at the Fermi level.

## Hf2Ga, a competing phase

Within 0.02 Å its space group is I4/mcm, and its cell of 6 atoms has these vectors in Å, which fix x, y and z: a₁ = (0.0000, 0.0000, -5.2637); a₂ = (3.3195, -3.3195, -2.6318); a₃ = (-3.3195, -3.3195, 2.6318). Each atom's number in VASP's tables for this cell (a supercell has its own), its site and its fractional coordinates are:

```
  1 Ga1   0.75000 0.00000 0.00000
  2 Ga1   0.25000 0.00000 0.00000
  3 Hf1   0.34577 0.80847 0.50000
  4 Hf1   0.15423 0.50000 0.80847
  5 Hf1   0.84577 0.50000 0.19153
  6 Hf1   0.65423 0.19153 0.50000
```

| Site | Atoms in the cell | Neighbours (within 1.2 times either atom's nearest, as they are or scaled by covalent radii, with no atom but hydrogen between; a cation among anions lists only those) |
| --- | --- | --- |
| Ga1 | 2 | 2 Ga at 2.63 Å; 8 Hf at 2.84 Å |
| Hf1 | 4 | 4 Ga at 2.84 Å; 7 Hf at 2.90–3.33 Å |

Its holes are made in a supercell of 24 atoms, in which a hole's images lie at least 8.5 Å away. It has no gap, so the electron stays in the cell, at the Fermi level.

A hole in Ga1's 1s shell, on a 5×5×5 mesh. The settings with the hole are below, and then the last cycles without it and with it.

```
ENCUT = 450
LREAL = Auto
NBANDS = 108
ISMEAR = 0
SIGMA = 0.1
NELECT = 195.0
METAGGA = R2SCAN
ICORELEVEL = 2
CLNT = 1
CLN = 1
CLL = 0
CLZ = 1

       N       E                     dE             d eps       ncg     rms          rms(c)
DAV:  13    -0.825009961188E+03   -0.33112E-04   -0.64448E-05  2520   0.340E-02    0.416E-01
DAV:  14    -0.825009958010E+03    0.31781E-05   -0.79663E-06  2280   0.181E-02
   1 F= -.82500996E+03 E0= -.82496197E+03  d E =-.959677E-01
the core state eigenenergies are
   1-  1s -10286.0807  2s  -1274.7115  2p  -1112.5050  3s   -147.6151  3p    -97.5515

       N       E                     dE             d eps       ncg     rms          rms(c)
DAV:  10    -0.958841343457E+03   -0.19696E-03   -0.62888E-04  5112   0.104E-01    0.862E-02
DAV:  11    -0.958841337745E+03    0.57119E-05   -0.11783E-04  3416   0.350E-02
   1 F= -.95884134E+03 E0= -.95879918E+03  d E =-.843108E-01
```

The transitions use 360 bands on a 6×6×6 mesh, and are amplified 4e+06 times. These are VASP's rows round the strongest, with the energy in eV on its own scale and ε₂ along xx, yy and zz, cut of the off-diagonal columns, which aren't used:

```
  10242.556125455651      1.566068214744      1.566068214744      0.456792522479
  10242.580457416647      1.567657482086      1.567657482086      0.351838638835
  10242.604789377645      1.272402004447      1.272402004447      0.397250871429
  10242.629121338641      1.013853229952      1.013853229952      0.757665570598
  10242.653453299637      1.109019787951      1.109019787951      1.468501744133
  10242.677785260636      1.423129058493      1.423129058493      2.065059373584
  10242.702117221632      1.592660510303      1.592660510303      1.961674877889
  10242.726449182630      1.474687779002      1.474687779002      1.314587911917
  10242.750781143626      1.218961860697      1.218961860697      0.756686667150
  10242.775113104624      1.052040618824      1.052040618824      0.516628787078
  10242.799445065621      1.100181883165      1.100181883165      0.436838347605
  10242.823777026617      1.323096936734      1.323096936734      0.385659788515
  10242.848108987615      1.510932113326      1.510932113326      0.338501208185
```

In the strongest row the mean of xx, yy and zz is 1.72, so before any further broadening σ = 10242.7 eV × (1.72/4e+06) × 464 Å³/(ħc = 1973.3 eV Å) = 0.103 Mb, as 1 Å² is 100 Mb. The table's scale differs from the bands' by a constant, and on theirs that row is at 13.88 eV.

With the PAW file's arbitrary constant, the hole changes the energy by (-958.799) − (-824.962) = -133.837 eV, and the lowest empty level is at 4.232 eV, with the Fermi level at 4.229. So on the scale with that constant, which isn't the photon's energy, the transitions begin at -133.835 eV. This site stands for Ga1.

## The spectra

Each is the mean over directions and sites, broadened by a Gaussian of 0.7 eV and a Lorentzian of 0.4 eV. Energies are counted from where the reference's curve first reaches half its greatest height. Two crystals' maxima need not be the same features. So the reference's whole curve is moved, in steps of 0.01 eV up to 4 either way, and scaled, until it fits the other best by least squares, leaving out the last 4 eV. The misfit is the root mean square of what is left, as a share of the curve's own, and the shift is given only where that is under 15%. Transitions are kept up to 20 eV above the lowest empty level, or until bands run out, so an edge with weak low states ends soon after its main peak. A charged cell's images would raise a tightly bound final state by their energy and lower a free one by as much, so they aren't corrected for. The error bar is the largest of the difference between two crystals' image energies, the fit's own uncertainty, taken as half the range of shifts whose misfit is within a tenth of the best, and the spectra's step of 0.05 eV. Hf's edge in Hf8GaMo4 wasn't calculated. In F3-1 these sites' edges stand in for their element's other sites: Ga2 (of 2 sites); Mo2 and Mo8 (of 8 sites). The transitions of Mo were kept only up to 20 eV above the lowest empty level. In other compounds a longer range often showed a further peak of a transition metal beyond such a curve's end, at times the highest, and could change its zero, misfit and shift. So those hold here only for the range that is drawn.

### Ga

The curves' zero, the half height of Hf2Ga's, lies at -127.94 eV on the scale with the file's constant. The cross-sections are in Mb per atom.

| Energy (eV) | Hf8GaMo4 (F3) | Hf2Ga |
| --- | --- | --- |
| -8.90 | 0.0000997 | 0.0000893 |
| -8.65 | 0.000118 | 0.000108 |
| -8.40 | 0.00014 | 0.00013 |
| -8.15 | 0.000167 | 0.000157 |
| -7.90 | 0.000202 | 0.000194 |
| -7.65 | 0.000246 | 0.000245 |
| -7.40 | 0.000306 | 0.000318 |
| -7.15 | 0.000392 | 0.000432 |
| -6.90 | 0.000528 | 0.000638 |
| -6.65 | 0.000776 | 0.00107 |
| -6.40 | 0.00129 | 0.002 |
| -6.15 | 0.00236 | 0.0036 |
| -5.90 | 0.00416 | 0.00549 |
| -5.65 | 0.00636 | 0.0068 |
| -5.40 | 0.0082 | 0.00713 |
| -5.15 | 0.00927 | 0.00686 |
| -4.90 | 0.00977 | 0.00645 |
| -4.65 | 0.01 | 0.00606 |
| -4.40 | 0.0101 | 0.00577 |
| -4.15 | 0.00999 | 0.00581 |
| -3.90 | 0.00951 | 0.0063 |
| -3.65 | 0.00877 | 0.00714 |
| -3.40 | 0.00816 | 0.00818 |
| -3.15 | 0.00812 | 0.00921 |
| -2.90 | 0.00858 | 0.00991 |
| -2.65 | 0.00925 | 0.0102 |
| -2.40 | 0.00992 | 0.0108 |
| -2.15 | 0.0105 | 0.012 |
| -1.90 | 0.011 | 0.0137 |
| -1.65 | 0.0118 | 0.0154 |
| -1.40 | 0.0131 | 0.0168 |
| -1.15 | 0.0149 | 0.0176 |
| -0.90 | 0.017 | 0.0185 |
| -0.65 | 0.0187 | 0.0207 |
| -0.40 | 0.0203 | 0.0245 |
| -0.15 | 0.0225 | 0.0291 |
| +0.10 | 0.0254 | 0.0332 |
| +0.35 | 0.0286 | 0.0364 |
| +0.60 | 0.0315 | 0.0384 |
| +0.85 | 0.0342 | 0.0387 |
| +1.10 | 0.0366 | 0.0381 |
| +1.35 | 0.0385 | 0.038 |
| +1.60 | 0.0401 | 0.0386 |
| +1.85 | 0.0419 | 0.0396 |
| +2.10 | 0.0444 | 0.0413 |
| +2.35 | 0.0475 | 0.0455 |
| +2.60 | 0.0508 | 0.0521 |
| +2.85 | 0.0529 | 0.0585 |
| +3.10 | 0.0529 | 0.0622 |
| +3.35 | 0.0515 | 0.0631 |
| +3.60 | 0.0501 | 0.0619 |
| +3.85 | 0.0497 | 0.059 |
| +4.10 | 0.0506 | 0.0554 |
| +4.35 | 0.0526 | 0.0528 |
| +4.60 | 0.0551 | 0.0509 |
| +4.85 | 0.0572 | 0.0491 |
| +5.10 | 0.0566 | 0.0469 |
| +5.35 | 0.0527 | 0.0442 |
| +5.60 | 0.0471 | 0.0416 |
| +5.85 | 0.0423 | 0.0405 |
| +6.10 | 0.0397 | 0.041 |
| +6.35 | 0.0387 | 0.0416 |
| +6.60 | 0.0384 | 0.0406 |
| +6.85 | 0.0382 | 0.0375 |
| +7.10 | 0.0376 | 0.034 |
| +7.35 | 0.0367 | 0.0319 |
| +7.60 | 0.0363 | 0.0311 |
| +7.85 | 0.0361 | 0.0311 |
| +8.10 | 0.0356 | 0.0318 |
| +8.35 | 0.0342 | 0.0326 |
| +8.60 | 0.0319 | 0.0321 |
| +8.85 | 0.0298 | 0.0302 |
| +9.10 | 0.0283 | 0.0282 |
| +9.35 | 0.0272 | 0.0265 |
| +9.60 | 0.0265 | 0.0249 |
| +9.85 | 0.0261 | 0.0236 |
| +10.10 | 0.0255 | 0.0225 |
| +10.35 | 0.0247 | 0.0214 |
| +10.60 | 0.024 | 0.0206 |
| +10.85 | 0.0233 | 0.0205 |
| +11.10 | 0.0223 | 0.0206 |
| +11.35 | 0.0209 | 0.02 |
| +11.60 | 0.0198 | 0.0192 |
| +11.85 | 0.0192 | 0.0186 |
| +12.10 | 0.0187 | 0.0185 |
| +12.35 | 0.0183 | 0.0186 |
| +12.60 | 0.0179 | 0.0187 |
| +12.85 | 0.0178 | 0.0189 |
| +13.10 | 0.0175 |  |

### Mo

The curves' zero, the half height of HfMo2's, lies at 184.80 eV on the scale with the file's constant. The cross-sections are in Mb per atom.

| Energy (eV) | Hf8GaMo4 (F3) | HfMo2 |
| --- | --- | --- |
| -16.00 | 0.000106 | 0.000061 |
| -15.75 | 0.000123 | 0.0000722 |
| -15.50 | 0.000145 | 0.000085 |
| -15.25 | 0.000172 | 0.0000997 |
| -15.00 | 0.000206 | 0.000118 |
| -14.75 | 0.000253 | 0.00014 |
| -14.50 | 0.000319 | 0.00017 |
| -14.25 | 0.000418 | 0.000212 |
| -14.00 | 0.000584 | 0.000273 |
| -13.75 | 0.000912 | 0.000374 |
| -13.50 | 0.00163 | 0.000568 |
| -13.25 | 0.00309 | 0.000986 |
| -13.00 | 0.00532 | 0.00182 |
| -12.75 | 0.00767 | 0.0031 |
| -12.50 | 0.00927 | 0.00442 |
| -12.25 | 0.0099 | 0.00543 |
| -12.00 | 0.00992 | 0.00614 |
| -11.75 | 0.0097 | 0.00668 |
| -11.50 | 0.00934 | 0.00702 |
| -11.25 | 0.00871 | 0.00702 |
| -11.00 | 0.00763 | 0.00671 |
| -10.75 | 0.00623 | 0.00627 |
| -10.50 | 0.00496 | 0.00594 |
| -10.25 | 0.0042 | 0.00575 |
| -10.00 | 0.00389 | 0.00551 |
| -9.75 | 0.00379 | 0.00502 |
| -9.50 | 0.0037 | 0.00433 |
| -9.25 | 0.00361 | 0.0037 |
| -9.00 | 0.00356 | 0.00334 |
| -8.75 | 0.00354 | 0.00325 |
| -8.50 | 0.00345 | 0.00331 |
| -8.25 | 0.0033 | 0.00337 |
| -8.00 | 0.00319 | 0.00334 |
| -7.75 | 0.00319 | 0.0033 |
| -7.50 | 0.00329 | 0.0033 |
| -7.25 | 0.00341 | 0.00336 |
| -7.00 | 0.00347 | 0.00342 |
| -6.75 | 0.00343 | 0.00347 |
| -6.50 | 0.00337 | 0.00362 |
| -6.25 | 0.00339 | 0.00395 |
| -6.00 | 0.00354 | 0.00439 |
| -5.75 | 0.00377 | 0.00468 |
| -5.50 | 0.0041 | 0.00482 |
| -5.25 | 0.00448 | 0.00504 |
| -5.00 | 0.00475 | 0.00522 |
| -4.75 | 0.00477 | 0.00508 |
| -4.50 | 0.00459 | 0.00466 |
| -4.25 | 0.00438 | 0.00428 |
| -4.00 | 0.00434 | 0.0041 |
| -3.75 | 0.00447 | 0.00397 |
| -3.50 | 0.00472 | 0.00387 |
| -3.25 | 0.00503 | 0.004 |
| -3.00 | 0.00535 | 0.00448 |
| -2.75 | 0.00567 | 0.00529 |
| -2.50 | 0.00606 | 0.00626 |
| -2.25 | 0.00665 | 0.00718 |
| -2.00 | 0.00741 | 0.00797 |
| -1.75 | 0.00805 | 0.00867 |
| -1.50 | 0.00833 | 0.00915 |
| -1.25 | 0.00839 | 0.00911 |
| -1.00 | 0.00852 | 0.00869 |
| -0.75 | 0.00888 | 0.00842 |
| -0.50 | 0.00954 | 0.00873 |
| -0.25 | 0.0105 | 0.00979 |
| +0.00 | 0.0119 | 0.0116 |
| +0.25 | 0.0134 | 0.0137 |
| +0.50 | 0.0149 | 0.0158 |
| +0.75 | 0.0162 | 0.0178 |
| +1.00 | 0.0173 | 0.0198 |
| +1.25 | 0.0179 | 0.0216 |
| +1.50 | 0.0179 | 0.0225 |
| +1.75 | 0.0178 | 0.0217 |
| +2.00 | 0.0178 | 0.0193 |
| +2.25 | 0.0178 | 0.0165 |
| +2.50 | 0.0178 | 0.0141 |
| +2.75 | 0.0175 | 0.0126 |
| +3.00 | 0.0167 | 0.012 |
| +3.25 | 0.0155 | 0.0116 |
| +3.50 | 0.0139 | 0.0113 |
| +3.75 | 0.0124 | 0.0108 |
| +4.00 | 0.0112 | 0.0108 |
| +4.25 | 0.0104 | 0.0112 |
| +4.50 | 0.00995 | 0.0117 |
| +4.75 | 0.00973 | 0.0121 |
| +5.00 | 0.00968 | 0.0122 |
| +5.25 | 0.0099 | 0.012 |
| +5.50 | 0.0103 | 0.0117 |
| +5.75 | 0.0105 | 0.0113 |
| +6.00 |  | 0.0111 |
| +6.25 |  | 0.0109 |

| Element | Phase | Fitted shift (eV) | The fit's uncertainty (eV) | Difference of image energies (eV) |
| --- | --- | --- | --- | --- |
| Ga | Hf8GaMo4 (F3) | +0.33 | 0.34 | none |

| Element | Phase | Reference | Up to five most prominent maxima, in eV (height in Mb) | Misfit to the reference (%) | Shift that aligns them (eV) |
| --- | --- | --- | --- | --- | --- |
| Ga | Hf8GaMo4 (F3) | Hf2Ga | -4.4 (0.0101), +3.0 (0.0531), +4.9 (0.0574) | 12.1 | +0.33 ± 0.34 |
| Ga | Hf2Ga | Hf2Ga | +3.3 (0.0632) | the reference |  |
| Mo | Hf8GaMo4 (F3) | HfMo2 | -12.1 (0.00996), +1.3 (0.0179) | 18.7 | shapes differ |
| Mo | HfMo2 | HfMo2 | -11.3 (0.00707), -4.9 (0.00522), -1.4 (0.00921), +1.5 (0.0225), +5.0 (0.0122) | the reference |  |

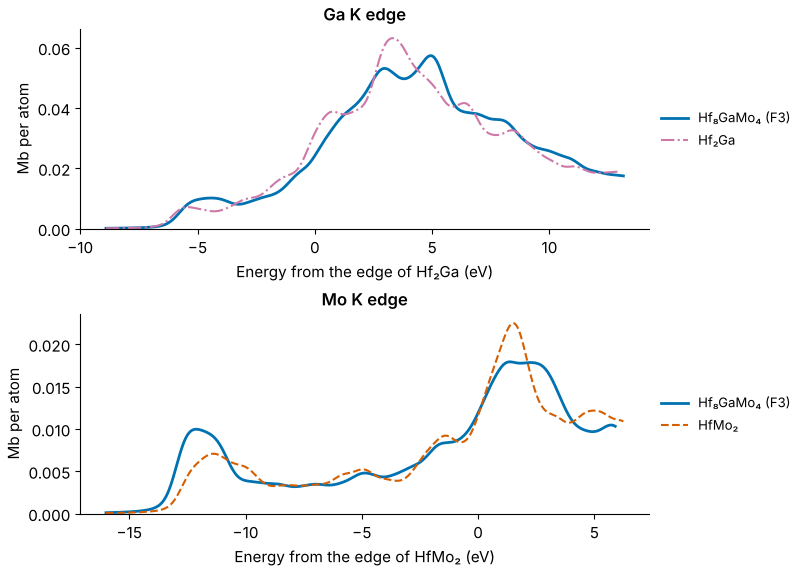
The K edges of a powder of Hf8GaMo4 (F3) and of its competing phases, with a whole core hole, in r²SCAN. Lines are broadened by a Gaussian of 0.7 eV and a Lorentzian of 0.4 eV. The hole's lifetime isn't included, and would blur a heavy element's edge much more.

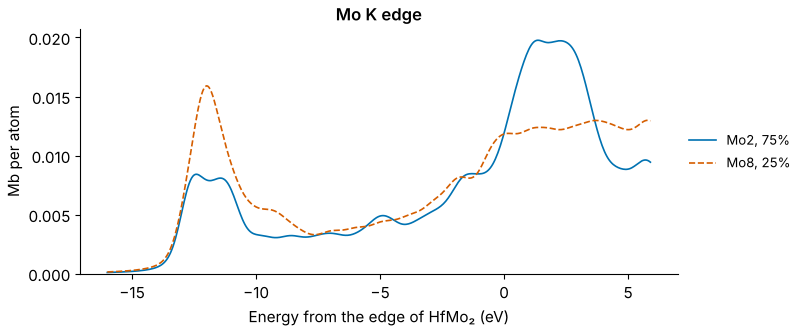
The K edges of single sites of Hf8GaMo4 (F3-1), each with the share of the element's atoms that it stands for.

## Wall times

Each is the whole time from the start to the converged result. Like runs can differ several times over from one machine to another.

```
VASP, r²SCAN, ground state, a hole in Ga2's 1s and its K edge, Hf8GaMo4 (F3-1), 52 atoms, 450 eV, 4×3×3 k-points, then 840 bands on 4×4×4: 12.7 min on 60 virtual CPU cores (AMD EPYC)
VASP, r²SCAN, ground state, a hole in Mo2's 1s and its K edge, Hf8GaMo4 (F3-1), 52 atoms, 450 eV, 4×3×3 k-points, then 840 bands on 4×4×4: 49.9 min on 60 virtual CPU cores (AMD EPYC)
VASP, r²SCAN, ground state, a hole in Mo8's 1s and its K edge, Hf8GaMo4 (F3-1), 52 atoms, 450 eV, 4×3×3 k-points, then 840 bands on 4×4×4: 24.2 min on 60 virtual CPU cores (Intel(R) Xeon(R) Processor)
VASP, r²SCAN, ground state, a hole in Mo1's 1s and its K edge, HfMo2, 36 atoms, 450 eV, 4×4×4 k-points, then 600 bands on 5×5×5: 11.1 min on 60 virtual CPU cores (AMD EPYC)
VASP, r²SCAN, ground state, a hole in Ga1's 1s and its K edge, Hf2Ga, 24 atoms, 450 eV, 5×5×5 k-points, then 360 bands on 6×6×6: 3.7 min on 60 virtual CPU cores (AMD EPYC)
```
